# The search for the structures of MnAsTe4F

The nominal charges in MnAsTe4F are Mn +4, As +5, Te -2 and F -1. A search relaxed 36771 starts, in cells of up to 63 atoms, and found 3666 distinct states, numbered from the lowest. These energies come from a learned interatomic potential, not from DFT, and are for static structures at zero pressure. They are in meV per atom above the lowest state. A structure is given by its space group, its conventional cell in Å and degrees, and one atom of each site, with its Wyckoff position and fractional coordinates. Wave vectors and meshes refer to the primitive cell that was calculated, which isn't always the one printed. An atom's neighbours are those within 1.2 times the distance of its nearest, with each distance scaled by the two atoms' covalent radii, and any within the sum of those radii.

## The course of the search

Of the states, 2 lie within 5 meV/atom of the lowest, 6 within 10, 84 within 25, 1601 within 50 and 2529 within 100. After the first search, 3 more lineages each began from starts of their own, and then all were merged. Before the merger the first search ended at 0.0 meV/atom, and the others at +13.6, +27.3 and +27.3. No start reached the lowest state directly: it came from changing or reordering another, so a lower state may well exist. Within 50 meV/atom of it, starts reached 1601 states, 1186 of them only once and 125 twice. By the Chao1 estimate about 5577 more in that range were missed.

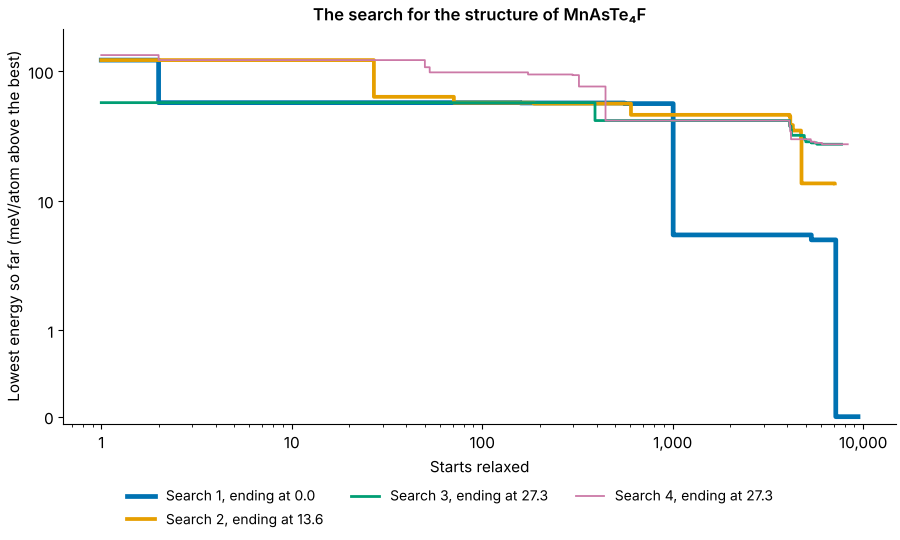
The lowest energy against the number of starts in 4 independent searches, which ended at 0.0, 13.6, 27.3 and 27.3 meV/atom above the lowest state. They were then merged, and 3,960 more starts, not shown, found nothing lower. The energy axis is linear up to 1 meV/atom and logarithmic above.

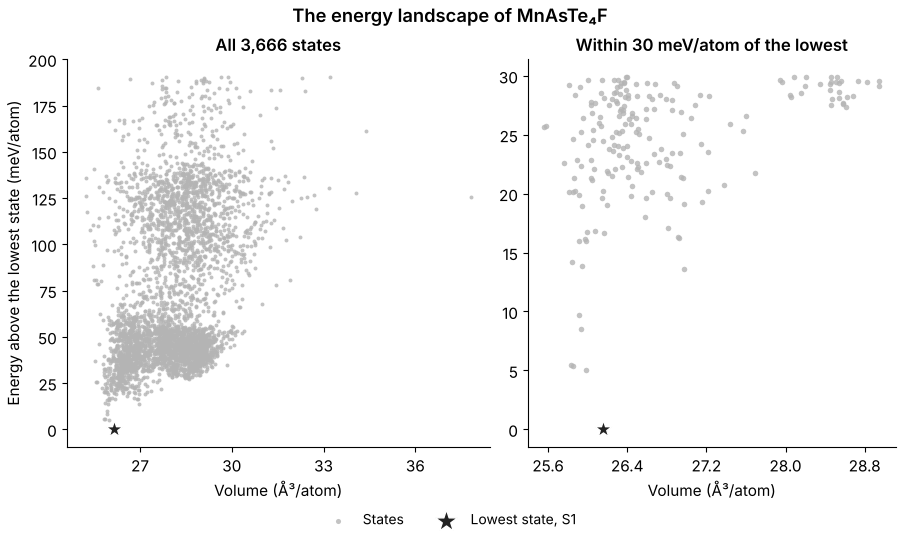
The energy and volume of the 3,666 states that the search relaxed fully, of which 195 lie within 30 meV/atom of the lowest. The lowest, S1, has space group P21/m and 26.16 Å³/atom. Only the lower starts were followed to the end, so high states are under-counted.

## The low-lying structures

S1, with 14 atoms in the cell that was calculated:
P21/m; a 9.759, b 4.005, c 10.337, α 90.0, β 115.0, γ 90.0
Mn 2e 0.959 0.750 0.353
Te 2e 0.168 0.750 0.916
Te 2e 0.740 0.250 0.624
Te 2e 0.637 0.750 0.304
Te 2e 0.228 0.250 0.162
As 2e 0.576 0.250 0.113
F 2e 0.968 0.250 0.419
Mn has 7 Te/F at 2.11–3.22 Å; As has 3 Te at 2.64–2.69 Å; Te–Te contacts of 2.90–3.10 Å.
Volume 26.16 Å³/atom. Energy 0.0 meV/atom.
By those neighbours, the Mn polyhedra share edges with one another and form chains; the As polyhedra share corners with one another and form chains. All the bonds between cations and anions together form isolated groups and chains.

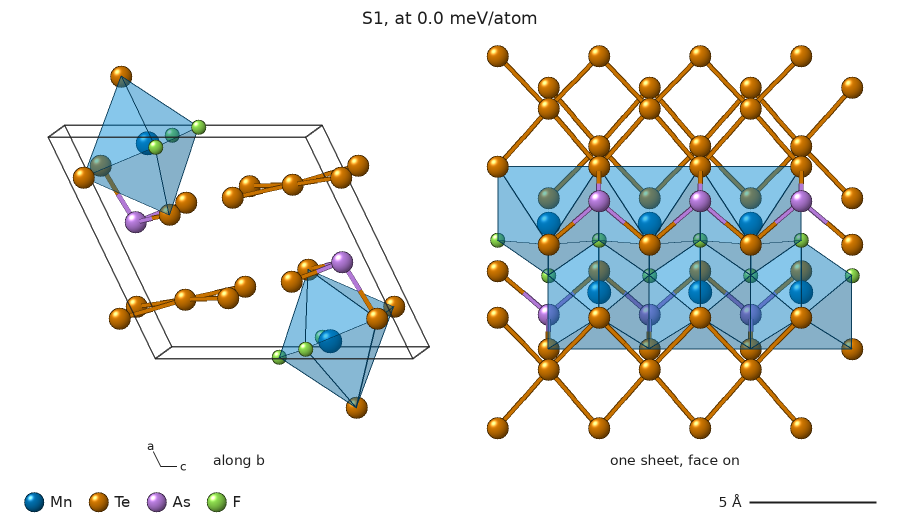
S1, at 0.0 meV/atom, seen along b (left) and as one sheet, face on (right), with its conventional cell outlined. Polyhedra are drawn round Mn.

S2, with 42 atoms in the cell that was calculated:
P1; a 4.132, b 13.514, c 20.354, α 73.8, β 89.9, γ 89.8
Mn 0.517 0.299 0.678
Mn 0.008 0.413 0.764
Mn 0.489 0.967 0.346
Mn 0.996 0.082 0.432
Mn 0.500 0.633 0.012
Mn 0.001 0.744 0.100
Te 0.584 0.142 0.605
Te 0.012 0.219 0.875
Te 0.001 0.870 0.746
Te 0.506 0.474 0.562
Te 0.001 0.573 0.623
Te 0.477 0.340 0.364
Te 0.042 0.237 0.502
Te 0.572 0.116 0.800
Te 0.416 0.808 0.274
Te 0.007 0.886 0.544
Te 0.993 0.537 0.410
Te 0.482 0.140 0.230
Te 0.005 0.242 0.290
Te 0.525 0.004 0.032
Te 0.960 0.901 0.170
Te 0.441 0.783 0.468
Te 0.483 0.480 0.932
Te 0.986 0.551 0.208
Te 0.015 0.200 0.080
Te 0.525 0.807 0.896
Te 0.000 0.908 0.957
Te 0.498 0.671 0.700
Te 0.991 0.573 0.833
Te 0.475 0.443 0.130
As 0.019 0.070 0.719
As 0.454 0.874 0.647
As 0.988 0.735 0.387
As 0.429 0.542 0.308
As 0.996 0.400 0.052
As 0.577 0.206 0.980
F 0.018 0.312 0.698
F 0.508 0.396 0.749
F 0.987 0.980 0.366
F 0.497 0.063 0.416
F 0.000 0.644 0.032
F 0.500 0.728 0.082
Mn has 6 Te/F at 2.11–3.13 Å; As has 3 to 5 Te at 2.58–3.13 Å (uncounted ones from 3.12, among them F); Te–Te contacts of 2.85–3.17 Å.
Volume 25.98 Å³/atom. Energy +5.0 meV/atom.
By those neighbours, the Mn polyhedra share corners and edges with one another and form chains; the As polyhedra share corners and edges with one another and form chains. All the bonds between cations and anions together form sheets.

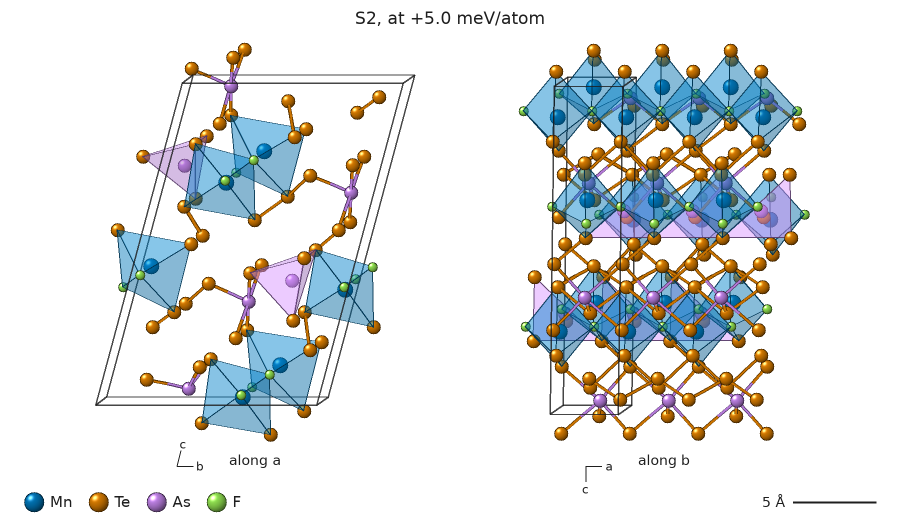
S2, at +5.0 meV/atom, seen along a (left) and along b (right), with its conventional cell outlined. Polyhedra are drawn round Mn and As where four to nine neighbours enclose it.

S3, with 14 atoms in the cell that was calculated:
P1; a 4.111, b 9.227, c 9.553, α 87.6, β 89.5, γ 89.5
Mn 0.506 0.656 0.619
Mn 0.004 0.941 0.643
Te 0.492 0.345 0.549
Te 0.004 0.978 0.341
Te 0.005 0.364 0.121
Te 0.510 0.604 0.915
Te 0.001 0.823 0.951
Te 0.500 0.073 0.973
Te 0.993 0.235 0.743
Te 0.495 0.706 0.311
As 0.005 0.510 0.345
As 0.473 0.166 0.234
F 0.005 0.708 0.613
F 0.504 0.892 0.645
Mn has 6 Te/F at 2.10–3.09 Å; As has 3 or 5 Te at 2.58–3.02 Å; Te–Te contacts of 2.90–3.12 Å.
Volume 25.86 Å³/atom. Energy +5.4 meV/atom.
By those neighbours, the Mn polyhedra share corners and edges with one another and form chains; the As polyhedra share corners and edges with one another and form chains. All the bonds between cations and anions together form sheets.

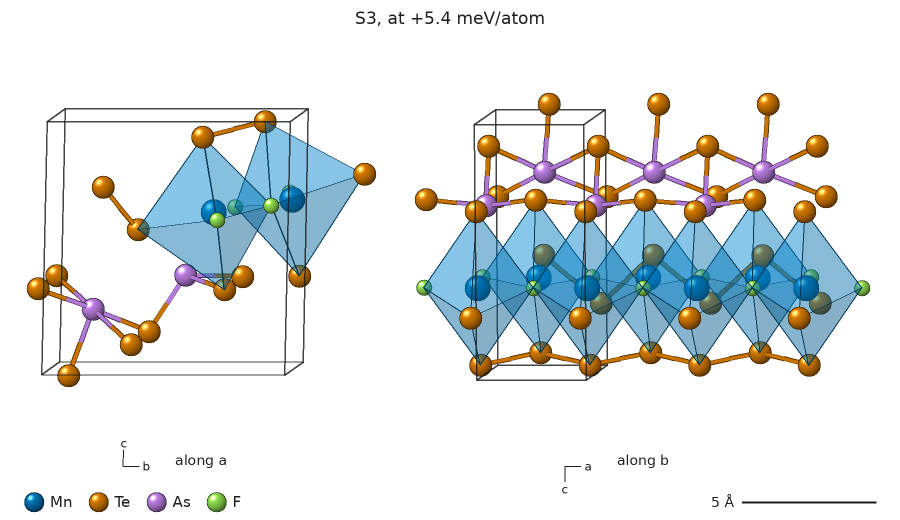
S3, at +5.4 meV/atom, seen along a (left) and along b (right), with its conventional cell outlined. Polyhedra are drawn round Mn.

S4, with 14 atoms in the cell that was calculated:
Pm; a 9.231, b 4.107, c 9.547, α 90.0, β 92.5, γ 90.0
Mn 1b 0.344 0.500 0.619
Mn 1a 0.060 0.000 0.642
Te 1b 0.655 0.500 0.550
Te 1a 0.021 0.000 0.341
Te 1a 0.636 0.000 0.121
Te 1b 0.396 0.500 0.915
Te 1a 0.177 0.000 0.950
Te 1b 0.926 0.500 0.973
Te 1a 0.765 0.000 0.743
Te 1b 0.294 0.500 0.311
As 1a 0.490 0.000 0.344
As 1b 0.833 0.500 0.235
F 1a 0.293 0.000 0.612
F 1b 0.109 0.500 0.645
Mn has 6 Te/F at 2.10–3.09 Å; As has 3 or 5 Te at 2.58–2.92 Å; Te–Te contacts of 2.91–3.11 Å.
Volume 25.83 Å³/atom. Energy +5.5 meV/atom.
By those neighbours, the Mn polyhedra share corners and edges with one another and form chains; the As polyhedra share corners and edges with one another and form chains. All the bonds between cations and anions together form sheets.

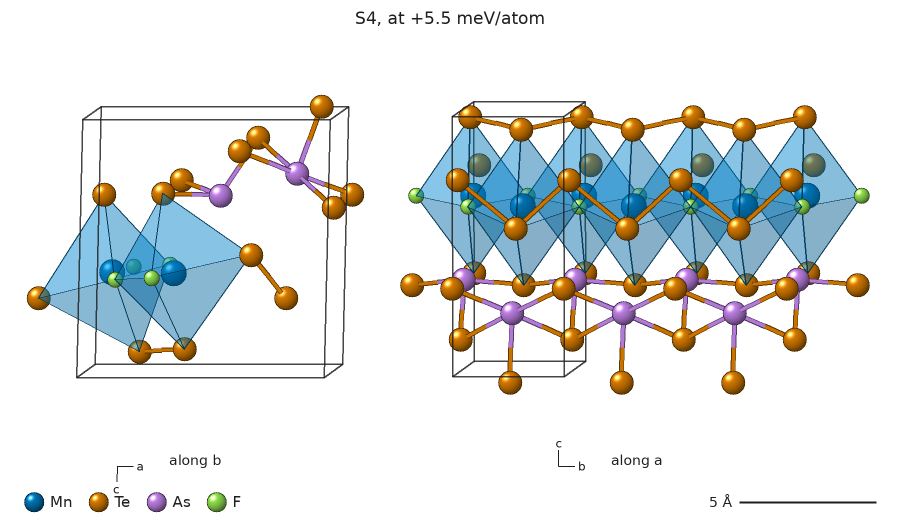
S4, at +5.5 meV/atom, seen along b (left) and along a (right), with its conventional cell outlined. Polyhedra are drawn round Mn.

S5, with 42 atoms in the cell that was calculated:
P1; a 4.130, b 13.513, c 20.273, α 105.7, β 90.0, γ 90.2
Mn 0.640 0.705 0.680
Mn 0.143 0.596 0.768
Mn 0.656 0.031 0.340
Mn 0.160 0.922 0.431
Mn 0.662 0.372 0.007
Mn 0.159 0.255 0.091
Te 0.561 0.868 0.613
Te 0.155 0.780 0.879
Te 0.174 0.131 0.743
Te 0.653 0.534 0.561
Te 0.153 0.430 0.619
Te 0.678 0.666 0.366
Te 0.124 0.773 0.507
Te 0.590 0.876 0.807
Te 0.606 0.191 0.268
Te 0.169 0.116 0.540
Te 0.180 0.465 0.412
Te 0.676 0.856 0.223
Te 0.157 0.756 0.287
Te 0.670 0.010 0.037
Te 0.119 0.100 0.165
Te 0.621 0.219 0.464
Te 0.663 0.524 0.927
Te 0.169 0.440 0.206
Te 0.170 0.620 0.058
Te 0.672 0.195 0.892
Te 0.150 0.096 0.953
Te 0.650 0.331 0.696
Te 0.162 0.427 0.830
Te 0.676 0.543 0.142
As 0.147 0.933 0.723
As 0.622 0.128 0.644
As 0.160 0.264 0.384
As 0.696 0.465 0.320
As 0.182 0.821 0.090
As 0.686 0.810 0.008
F 0.137 0.689 0.697
F 0.643 0.602 0.747
F 0.155 0.020 0.361
F 0.658 0.937 0.411
F 0.163 0.361 0.027
F 0.659 0.274 0.076
Mn has 6 Te/F at 2.10–3.23 Å; As has 1 to 5 Te at 2.60–3.12 Å (uncounted ones from 3.19, among them F); As–As contacts of 2.62–2.64 Å; Te–Te contacts of 2.84–3.16 Å.
Volume 25.93 Å³/atom. Energy +8.5 meV/atom.
By those neighbours, the Mn polyhedra share corners and edges with one another and form chains; the As polyhedra share corners and edges with one another and form isolated groups and chains. All the bonds between cations and anions together form isolated groups and chains.

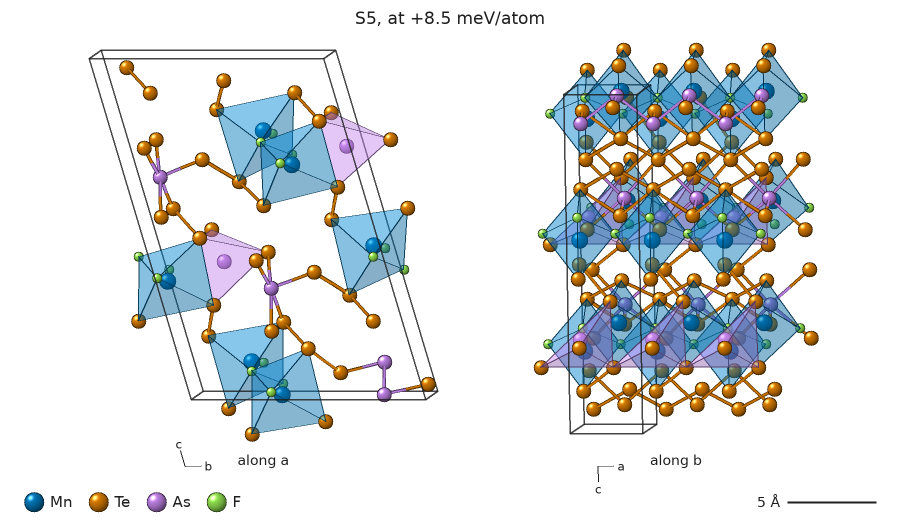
S5, at +8.5 meV/atom, seen along a (left) and along b (right), with its conventional cell outlined. Polyhedra are drawn round Mn and As where four to nine neighbours enclose it.

S6, with 42 atoms in the cell that was calculated:
P1; a 4.122, b 13.539, c 20.391, α 73.0, β 89.8, γ 89.8
Mn 0.477 0.295 0.681
Mn 0.978 0.411 0.766
Mn 0.486 0.968 0.351
Mn 0.981 0.074 0.438
Mn 0.455 0.636 0.018
Mn 0.957 0.746 0.108
Te 0.473 0.151 0.599
Te 0.956 0.230 0.880
Te 0.454 0.876 0.687
Te 0.475 0.482 0.565
Te 0.978 0.574 0.627
Te 0.478 0.339 0.372
Te 0.972 0.246 0.499
Te 0.464 0.110 0.803
Te 0.555 0.803 0.286
Te 0.960 0.888 0.550
Te 0.958 0.539 0.419
Te 0.482 0.145 0.233
Te 0.977 0.240 0.294
Te 0.448 0.017 0.036
Te 0.982 0.898 0.179
Te 0.534 0.794 0.478
Te 0.471 0.487 0.938
Te 0.966 0.554 0.219
Te 0.961 0.203 0.084
Te 0.444 0.821 0.898
Te 0.991 0.929 0.964
Te 0.472 0.662 0.713
Te 0.971 0.574 0.836
Te 0.464 0.445 0.136
As 0.975 0.048 0.737
As 0.002 0.857 0.788
As 0.974 0.737 0.394
As 0.479 0.544 0.317
As 0.960 0.402 0.060
As 0.405 0.222 0.977
F 0.977 0.311 0.699
F 0.478 0.395 0.749
F 0.988 0.981 0.368
F 0.481 0.067 0.418
F 0.955 0.655 0.034
F 0.458 0.733 0.085
Mn has 6 Te/F at 2.10–3.24 Å; As has 2 to 5 Te at 2.59–3.15 Å (uncounted ones from 3.11, among them F); As–As contacts of 2.49 Å; Te–Te contacts of 2.79–3.17 Å.
Volume 25.91 Å³/atom. Energy +9.7 meV/atom.
By those neighbours, the Mn polyhedra share corners and edges with one another and form chains; the As polyhedra share corners and edges with one another and form chains. All the bonds between cations and anions together form isolated groups and chains.

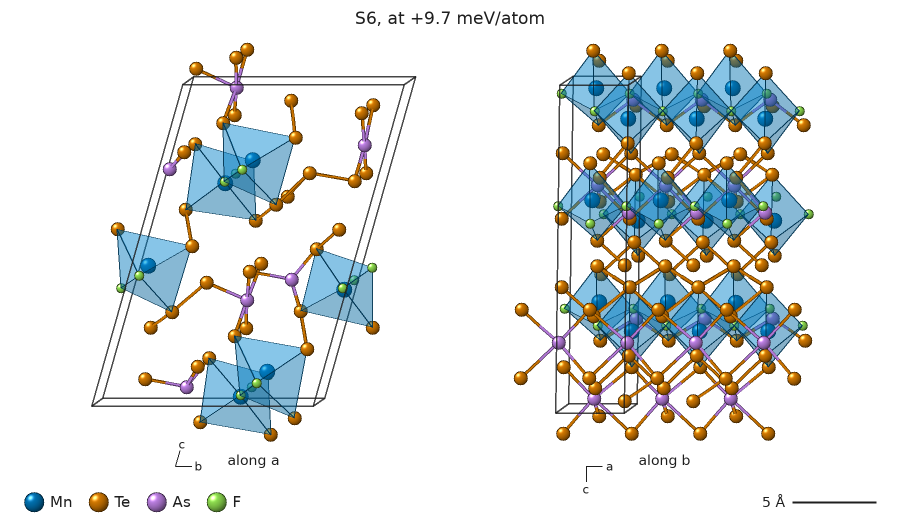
S6, at +9.7 meV/atom, seen along a (left) and along b (right), with its conventional cell outlined. Polyhedra are drawn round Mn.

S7, with 14 atoms in the cell that was calculated:
P1; a 4.000, b 8.025, c 12.478, α 96.8, β 99.2, γ 104.4
Mn 0.526 0.184 0.929
Mn 0.238 0.537 0.001
Te 0.679 0.714 0.705
Te 0.006 0.535 0.536
Te 0.317 0.474 0.218
Te 0.986 0.891 0.138
Te 0.653 0.192 0.174
Te 0.320 0.818 0.881
Te 0.386 0.154 0.678
Te 0.688 0.994 0.438
As 0.019 0.387 0.711
As 0.043 0.805 0.338
F 0.683 0.467 0.960
F 0.063 0.253 0.934
Mn has 5 or 6 Te/F at 2.07–3.07 Å; As has 3 Te at 2.61–2.68 Å; Te–Te contacts of 2.95–3.06 Å.
Volume 26.98 Å³/atom. Energy +13.6 meV/atom.
By those neighbours, the Mn polyhedra share corners and edges with one another and form sheets; the As polyhedra share corners with one another and form chains. All the bonds between cations and anions together form isolated groups, chains and sheets.

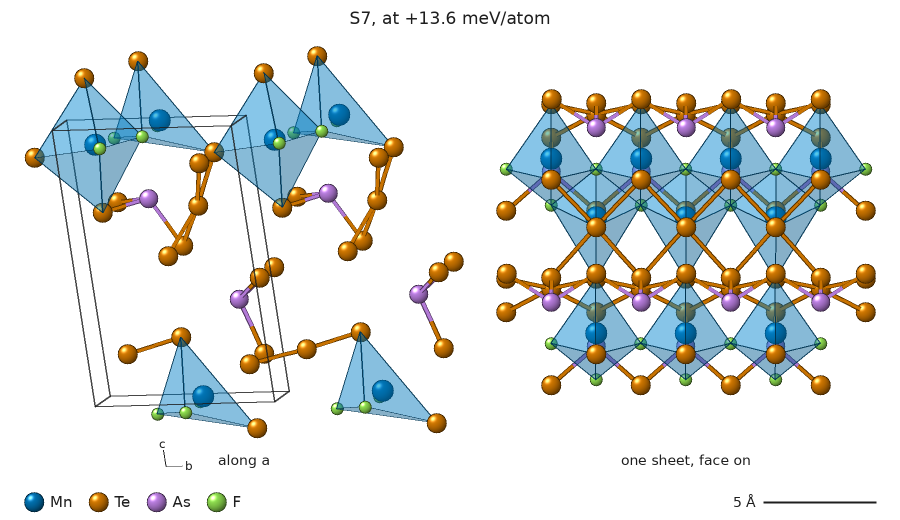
S7, at +13.6 meV/atom, seen along a (left) and as one sheet, face on (right), with its conventional cell outlined. Polyhedra are drawn round Mn.

S8, with 28 atoms in the cell that was calculated:
P-1; a 4.015, b 9.628, c 18.809, α 88.5, β 88.1, γ 89.6
Mn 2i 0.291 0.212 0.319
Mn 2i 0.813 0.269 0.171
Te 2i 0.176 0.258 0.032
Te 2i 0.784 0.568 0.188
Te 2i 0.274 0.510 0.348
Te 2i 0.756 0.852 0.423
Te 2i 0.274 0.917 0.317
Te 2i 0.757 0.206 0.453
Te 2i 0.778 0.960 0.161
Te 2i 0.283 0.628 0.078
As 2i 0.756 0.479 0.443
As 2i 0.285 0.911 0.070
F 2i 0.796 0.233 0.284
F 2i 0.310 0.250 0.202
Mn has 6 or 7 Te/F at 2.09–3.26 Å; As has 3 or 4 Te at 2.63–3.18 Å; Te–Te contacts of 2.88–3.13 Å.
Volume 25.94 Å³/atom. Energy +13.8 meV/atom.
By those neighbours, the Mn polyhedra share corners and edges with one another and form chains; the As polyhedra share corners with one another and form chains. All the bonds between cations and anions together form isolated groups and chains.

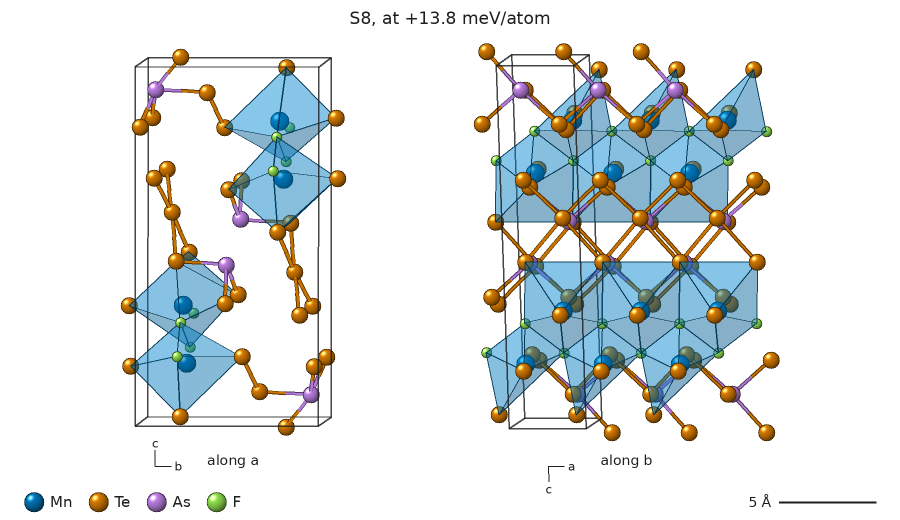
S8, at +13.8 meV/atom, seen along a (left) and along b (right), with its conventional cell outlined. Polyhedra are drawn round Mn.

S9, with 28 atoms in the cell that was calculated:
P-1; a 4.003, b 9.634, c 18.773, α 88.4, β 89.8, γ 90.0
Mn 2i 0.753 0.212 0.318
Mn 2i 0.256 0.266 0.169
Te 2i 0.744 0.257 0.035
Te 2i 0.252 0.565 0.185
Te 2i 0.752 0.510 0.347
Te 2i 0.250 0.852 0.423
Te 2i 0.752 0.916 0.316
Te 2i 0.250 0.206 0.453
Te 2i 0.252 0.959 0.159
Te 2i 0.752 0.629 0.075
As 2i 0.250 0.479 0.443
As 2i 0.752 0.913 0.067
F 2i 0.254 0.233 0.283
F 2i 0.755 0.248 0.203
Mn has 7 Te/F at 2.10–3.26 Å; As has 3 Te at 2.63–2.74 Å; Te–Te contacts of 2.89–3.11 Å.
Volume 25.85 Å³/atom. Energy +14.2 meV/atom.
By those neighbours, the Mn polyhedra share edges with one another and form chains; the As polyhedra share corners with one another and form chains. All the bonds between cations and anions together form isolated groups and chains.

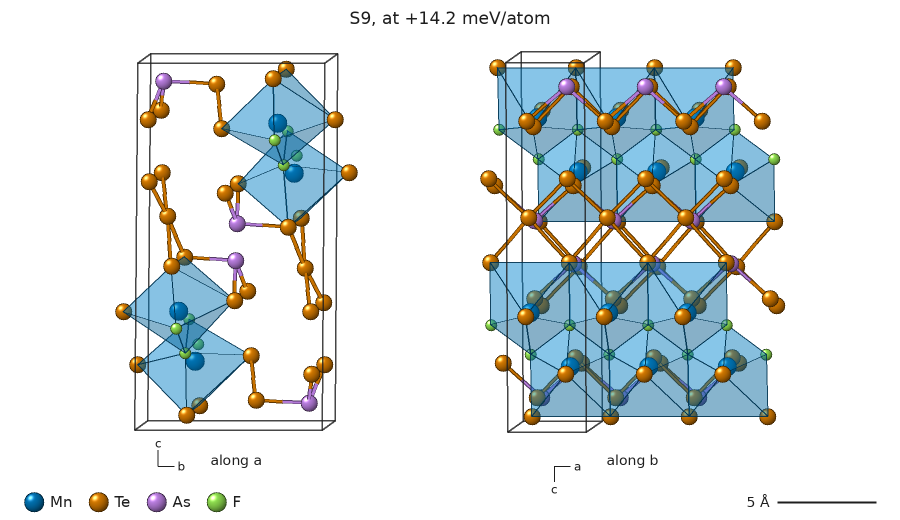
S9, at +14.2 meV/atom, seen along a (left) and along b (right), with its conventional cell outlined. Polyhedra are drawn round Mn.

S10, with 14 atoms in the cell that was calculated:
P21; a 9.798, b 4.116, c 10.006, α 90.0, β 115.7, γ 90.0
Mn 2a 0.447 0.172 0.352
Te 2a 0.626 0.287 0.923
Te 2a 0.855 0.708 0.651
Te 2a 0.747 0.264 0.370
Te 2a 0.005 0.722 0.124
As 2a 0.670 0.710 0.151
F 2a 0.457 0.673 0.413
Mn has 6 Te/F at 2.13–2.99 Å; As has 5 Te at 2.68–3.18 Å; Te–Te contacts of 2.88–3.13 Å.
Volume 25.98 Å³/atom. Energy +16.0 meV/atom.
By those neighbours, the Mn polyhedra share corners and edges with one another and form chains; the As polyhedra share edges with one another and form chains. All the bonds between cations and anions together form isolated groups and sheets.

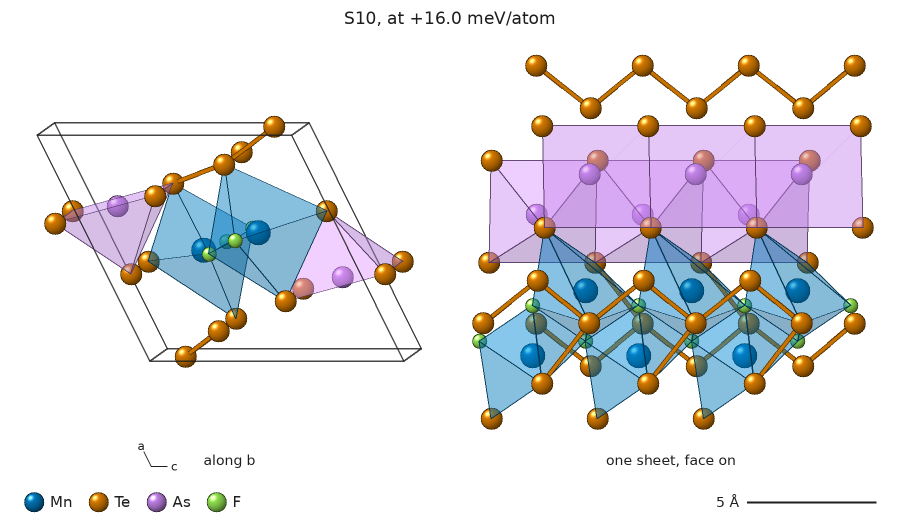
S10, at +16.0 meV/atom, seen along b (left) and as one sheet, face on (right), with its conventional cell outlined. Polyhedra are drawn round Mn and As.

S11, with 42 atoms in the cell that was calculated:
P1; a 4.137, b 13.505, c 20.250, α 74.2, β 89.9, γ 89.5
Mn 0.338 0.286 0.676
Mn 0.831 0.398 0.761
Mn 0.330 0.966 0.333
Mn 0.825 0.071 0.425
Mn 0.308 0.626 0.995
Mn 0.809 0.742 0.082
Te 0.437 0.122 0.612
Te 0.819 0.218 0.874
Te 0.369 0.785 0.460
Te 0.317 0.456 0.555
Te 0.820 0.561 0.611
Te 0.294 0.327 0.361
Te 0.866 0.218 0.504
Te 0.385 0.119 0.804
Te 0.399 0.798 0.267
Te 0.285 0.865 0.663
Te 0.781 0.532 0.403
Te 0.303 0.141 0.216
Te 0.819 0.239 0.280
Te 0.298 0.983 0.028
Te 0.845 0.889 0.161
Te 0.803 0.879 0.532
Te 0.312 0.472 0.920
Te 0.796 0.555 0.197
Te 0.800 0.370 0.052
Te 0.291 0.808 0.876
Te 0.833 0.909 0.944
Te 0.308 0.651 0.695
Te 0.812 0.568 0.823
Te 0.297 0.452 0.133
As 0.834 0.050 0.726
As 0.794 0.860 0.757
As 0.814 0.732 0.376
As 0.265 0.528 0.312
As 0.792 0.169 0.086
As 0.284 0.183 0.003
F 0.839 0.304 0.691
F 0.331 0.393 0.740
F 0.831 0.976 0.352
F 0.326 0.061 0.403
F 0.808 0.639 0.014
F 0.310 0.724 0.064
Mn has 6 Te/F at 2.11–3.24 Å; As has 1 to 5 Te at 2.61–3.14 Å (uncounted ones from 3.17, among them F); As–As contacts of 2.48–2.61 Å; Te–Te contacts of 2.78–3.19 Å.
Volume 25.92 Å³/atom. Energy +16.0 meV/atom.
By those neighbours, the Mn polyhedra share corners and edges with one another and form chains; the As polyhedra share corners and edges with one another and form isolated groups and chains. All the bonds between cations and anions together form isolated groups and chains.

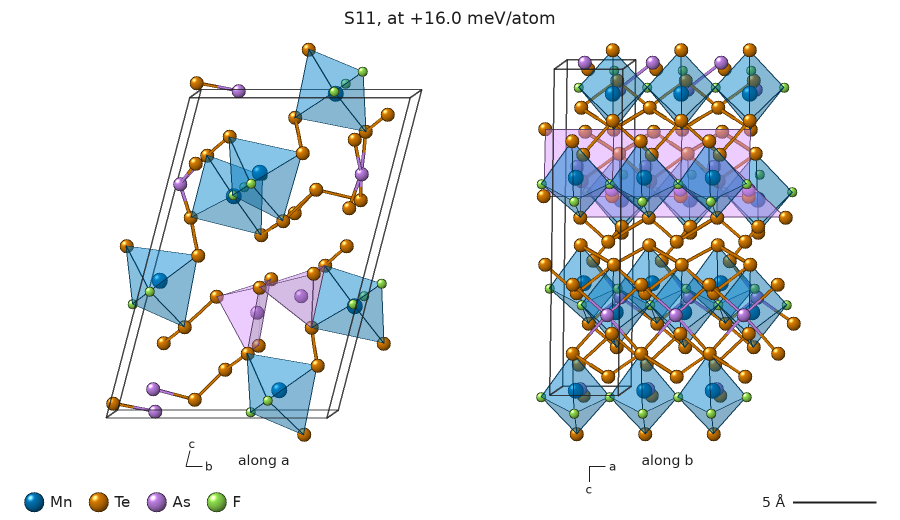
S11, at +16.0 meV/atom, seen along a (left) and along b (right), with its conventional cell outlined. Polyhedra are drawn round Mn and As where four to nine neighbours enclose it.

S12, with 42 atoms in the cell that was calculated:
P1; a 4.113, b 13.524, c 20.445, α 106.4, β 90.1, γ 90.1
Mn 0.520 0.305 0.315
Mn 0.023 0.082 0.568
Mn 0.521 0.965 0.653
Mn 0.043 0.742 0.893
Mn 0.546 0.634 0.980
Mn 0.020 0.411 0.223
Te 0.526 0.155 0.396
Te 0.000 0.889 0.460
Te 0.468 0.885 0.355
Te 0.512 0.478 0.434
Te 0.026 0.244 0.703
Te 0.519 0.336 0.618
Te 0.028 0.914 0.834
Te 0.522 0.113 0.195
Te 0.526 0.819 0.735
Te 0.033 0.559 0.781
Te 0.013 0.208 0.913
Te 0.521 0.151 0.766
Te 0.031 0.910 0.038
Te 0.532 0.008 0.961
Te 0.049 0.565 0.153
Te 0.512 0.771 0.539
Te 0.618 0.470 0.045
Te 0.020 0.221 0.113
Te 0.998 0.869 0.241
Te 0.533 0.809 0.097
Te 0.033 0.579 0.372
Te 0.510 0.670 0.294
Te 0.029 0.244 0.497
Te 0.595 0.464 0.852
As 0.014 0.723 0.611
As 0.011 0.535 0.572
As 0.036 0.406 0.937
As 0.511 0.538 0.652
As 0.015 0.069 0.270
As 0.539 0.213 0.015
F 0.021 0.980 0.634
F 0.521 0.398 0.244
F 0.048 0.650 0.963
F 0.522 0.062 0.582
F 0.020 0.315 0.294
F 0.543 0.736 0.913
Mn has 6 Te/F at 2.10–3.25 Å; As has 1 to 7 Te at 2.59–4.01 Å (uncounted ones from 3.10, among them F); As–As contacts of 2.44–2.62 Å; Te–Te contacts of 2.83–3.19 Å.
Volume 25.98 Å³/atom. Energy +16.1 meV/atom.
By those neighbours, the Mn polyhedra share corners and edges with one another and form chains; the As polyhedra share corners, edges and faces with one another and form chains. All the bonds between cations and anions together form isolated groups and sheets.

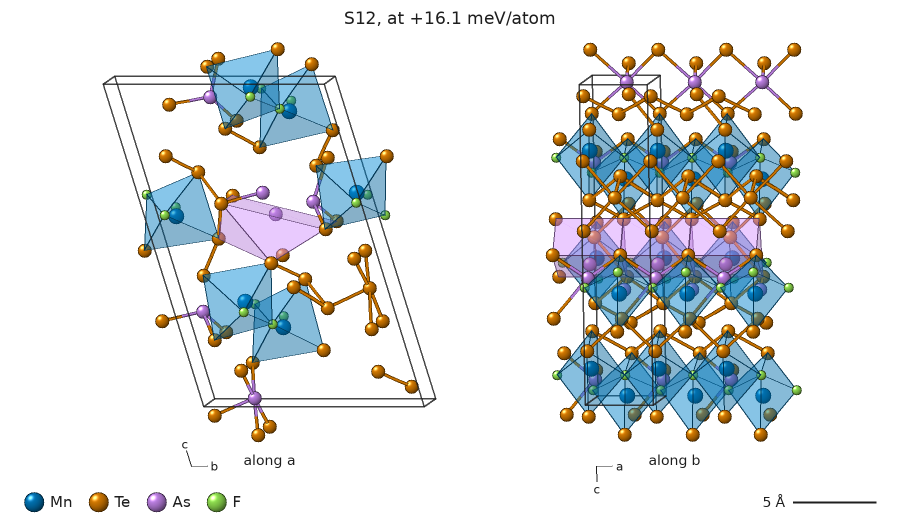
S12, at +16.1 meV/atom, seen along a (left) and along b (right), with its conventional cell outlined. Polyhedra are drawn round Mn and As where four to nine neighbours enclose it.

S13, with 14 atoms in the cell that was calculated:
P1; a 4.200, b 7.797, c 11.936, α 85.2, β 88.9, γ 75.4
Mn 0.425 0.912 0.067
Mn 0.080 0.578 0.035
Te 0.659 0.940 0.315
Te 0.860 0.251 0.595
Te 0.006 0.659 0.805
Te 0.704 0.262 0.821
Te 0.452 0.951 0.825
Te 0.034 0.242 0.113
Te 0.395 0.499 0.324
Te 0.627 0.804 0.532
As 0.143 0.219 0.329
As 0.338 0.528 0.541
F 0.537 0.636 0.063
F 0.949 0.840 0.075
Mn has 5 or 6 Te/F at 2.08–3.18 Å; As has 3 Te at 2.62–2.71 Å; Te–Te contacts of 2.73–2.87 Å.
Volume 26.92 Å³/atom. Energy +16.2 meV/atom.
By those neighbours, the Mn polyhedra share corners and edges with one another and form sheets; the As polyhedra share corners with one another and form isolated groups. All the bonds between cations and anions together form isolated groups and sheets.

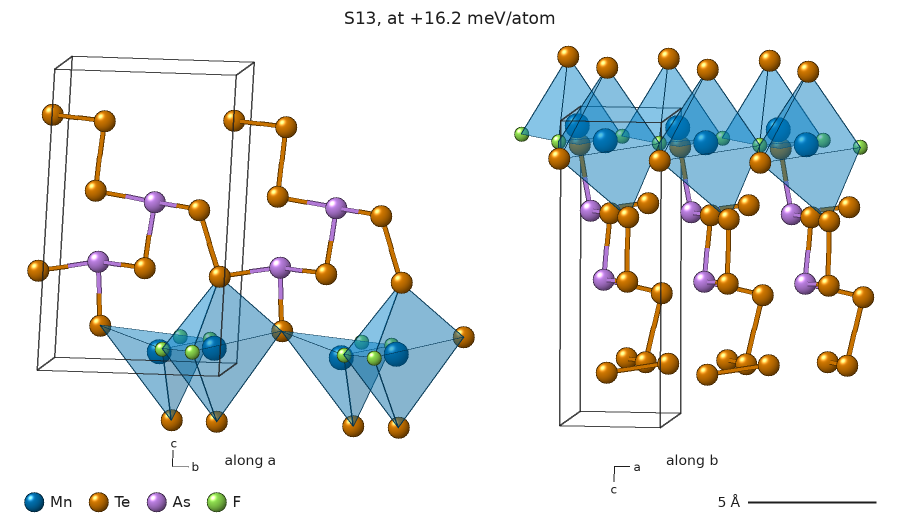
S13, at +16.2 meV/atom, seen along a (left) and along b (right), with its conventional cell outlined. Polyhedra are drawn round Mn.

S14, with 14 atoms in the cell that was calculated:
P1; a 4.185, b 7.887, c 12.005, α 80.2, β 87.0, γ 74.8
Mn 0.522 0.927 0.905
Mn 0.179 0.591 0.901
Te 0.784 0.389 0.655
Te 0.151 0.659 0.440
Te 0.233 0.562 0.141
Te 0.800 0.256 0.144
Te 0.506 0.855 0.142
Te 0.583 0.268 0.871
Te 0.495 0.960 0.623
Te 0.880 0.218 0.376
As 0.265 0.671 0.648
As 0.613 0.943 0.409
F 0.668 0.662 0.882
F 0.071 0.869 0.876
Mn has 5 Te/F at 2.08–2.88 Å; As has 3 Te at 2.58–2.72 Å; Te–Te contacts of 2.78–2.91 Å.
Volume 26.91 Å³/atom. Energy +16.3 meV/atom.
By those neighbours, the Mn polyhedra share corners and edges with one another and form sheets; the As polyhedra share corners with one another and form chains. All the bonds between cations and anions together form isolated groups, chains and sheets.

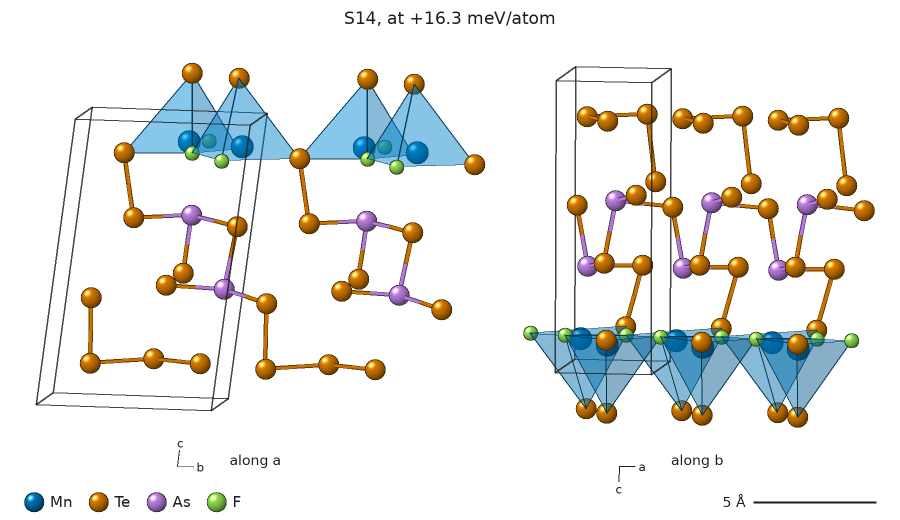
S14, at +16.3 meV/atom, seen along a (left) and along b (right), with its conventional cell outlined. Polyhedra are drawn round Mn.

S15, with 14 atoms in the cell that was calculated:
P1; a 4.118, b 7.905, c 11.615, α 89.0, β 81.9, γ 78.1
Mn 0.427 0.905 0.075
Mn 0.075 0.565 0.043
Te 0.196 0.988 0.324
Te 0.496 0.289 0.559
Te 0.167 0.624 0.799
Te 0.922 0.202 0.829
Te 0.610 0.910 0.817
Te 0.966 0.229 0.064
Te 0.999 0.519 0.317
Te 0.325 0.831 0.533
As 0.546 0.259 0.332
As 0.986 0.566 0.543
F 0.531 0.631 0.064
F 0.944 0.830 0.082
Mn has 6 Te/F at 2.09–3.18 Å; As has 4 or 5 Te at 2.63–3.09 Å; Te–Te contacts of 2.77–2.88 Å.
Volume 26.16 Å³/atom. Energy +16.6 meV/atom.
By those neighbours, the Mn polyhedra share corners and edges with one another and form sheets; the As polyhedra share corners and edges with one another and form chains. All the bonds between cations and anions together form isolated groups and sheets.

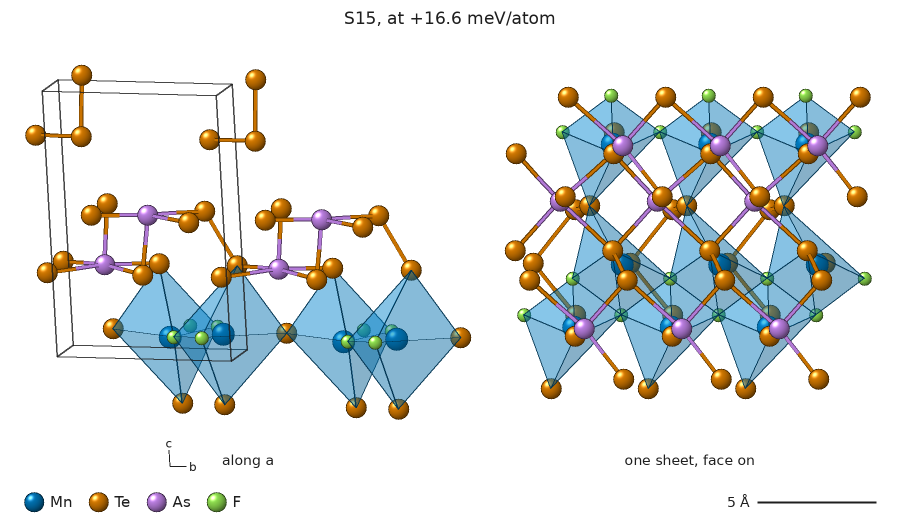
S15, at +16.6 meV/atom, seen along a (left) and as one sheet, face on (right), with its conventional cell outlined. Polyhedra are drawn round Mn.

S16, with 42 atoms in the cell that was calculated:
P1; a 4.110, b 13.518, c 20.463, α 73.7, β 89.8, γ 89.8
Mn 0.444 0.021 0.648
Mn 0.972 0.586 0.229
Mn 0.474 0.361 0.987
Mn 0.950 0.919 0.557
Mn 0.473 0.700 0.315
Mn 0.974 0.240 0.903
Te 0.363 0.183 0.717
Te 0.993 0.775 0.121
Te 0.488 0.441 0.688
Te 0.459 0.850 0.766
Te 0.970 0.419 0.369
Te 0.496 0.988 0.968
Te 0.972 0.752 0.494
Te 0.397 0.195 0.521
Te 0.477 0.513 0.066
Te 0.958 0.105 0.447
Te 0.986 0.449 0.577
Te 0.487 0.186 0.104
Te 0.963 0.752 0.705
Te 0.474 0.326 0.287
Te 0.928 0.094 0.826
Te 0.476 0.556 0.870
Te 0.478 0.848 0.396
Te 0.978 0.439 0.792
Te 0.987 0.798 0.917
Te 0.469 0.516 0.429
Te 0.968 0.083 0.043
Te 0.466 0.658 0.625
Te 0.978 0.419 0.165
Te 0.496 0.889 0.200
As 0.983 0.938 0.274
As 0.981 0.127 0.240
As 0.952 0.249 0.606
As 0.546 0.786 0.023
As 0.978 0.599 0.945
As 0.482 0.123 0.320
F 0.473 0.601 0.247
F 0.450 0.923 0.579
F 0.942 0.009 0.629
F 0.473 0.265 0.918
F 0.974 0.349 0.966
F 0.974 0.683 0.298
Mn has 6 Te/F at 2.10–3.24 Å; As has 1 to 5 Te at 2.58–3.82 Å (uncounted ones from 3.15, among them F); As–As contacts of 2.45–2.62 Å; Te–Te contacts of 2.85–3.17 Å.
Volume 25.99 Å³/atom. Energy +16.7 meV/atom.
By those neighbours, the Mn polyhedra share corners and edges with one another and form chains; the As polyhedra share corners and edges with one another and form chains. All the bonds between cations and anions together form isolated groups and chains.

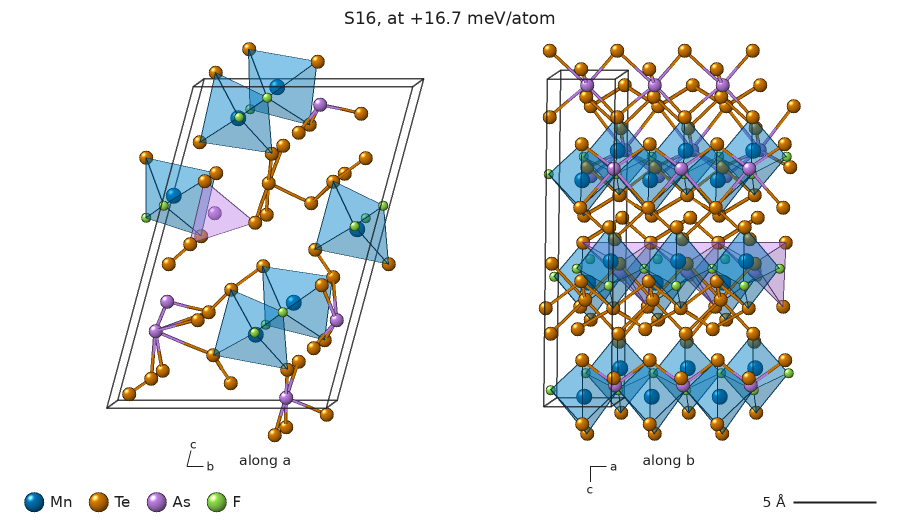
S16, at +16.7 meV/atom, seen along a (left) and along b (right), with its conventional cell outlined. Polyhedra are drawn round Mn and As where four to nine neighbours enclose it.

S17, with 56 atoms in the cell that was calculated:
Cm; a 21.573, b 8.022, c 16.909, α 90.0, β 93.6, γ 90.0
Mn 4b 0.541 0.750 0.695
Mn 2a 0.699 0.500 0.304
Mn 4b 0.793 0.749 0.198
Mn 2a 0.946 0.500 0.800
Mn 2a 0.702 0.000 0.305
Mn 2a 0.944 0.000 0.797
Te 4b 0.601 0.752 0.374
Te 2a 0.527 0.500 0.938
Te 4b 0.631 0.762 0.838
Te 2a 0.776 0.500 0.965
Te 4b 0.712 0.749 0.060
Te 2a 0.633 0.500 0.614
Te 2a 0.608 0.500 0.165
Te 4b 0.970 0.249 0.032
Te 4b 0.848 0.750 0.873
Te 2a 0.781 0.500 0.442
Te 4b 0.888 0.751 0.331
Te 2a 0.521 0.000 0.469
Te 4b 0.958 0.752 0.556
Te 2a 0.893 0.500 0.126
Te 2a 0.698 0.500 0.767
Te 4b 0.719 0.752 0.531
Te 2a 0.530 0.000 0.937
Te 2a 0.773 0.000 0.969
Te 2a 0.642 0.000 0.627
Te 2a 0.609 0.000 0.166
Te 2a 0.784 0.000 0.446
Te 2a 0.524 0.500 0.468
Te 2a 0.895 0.000 0.123
Te 2a 0.854 0.500 0.665
As 2a 0.698 0.000 0.770
As 4b 0.546 0.751 0.231
As 2a 0.951 0.500 0.268
As 4b 0.796 0.770 0.727
As 2a 0.858 0.000 0.673
As 2a 0.952 0.000 0.267
F 2a 0.524 0.500 0.726
F 4b 0.720 0.751 0.277
F 2a 0.775 0.500 0.227
F 4b 0.967 0.749 0.774
F 2a 0.521 0.000 0.721
F 2a 0.777 0.000 0.227
Mn has 6 or 7 Te/F at 2.09–3.28 Å; As has 0 or 3 Te at 2.63–3.13 Å; As–As contacts of 2.49 Å; Te–Te contacts of 2.86–3.14 Å.
Volume 26.08 Å³/atom. Energy +16.8 meV/atom.
By those neighbours, the Mn polyhedra share edges with one another and form chains; the As polyhedra share corners and edges with one another and form isolated groups and chains. All the bonds between cations and anions together form isolated groups and chains.

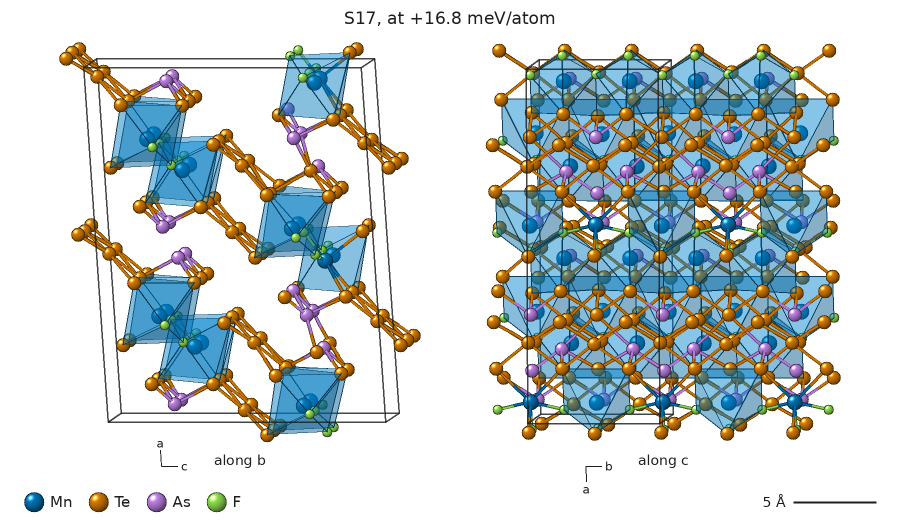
S17, at +16.8 meV/atom, seen along b (left) and along c (right), with its conventional cell outlined. Polyhedra are drawn round Mn where four to nine neighbours enclose it.

S18, with 14 atoms in the cell that was calculated:
P1; a 4.197, b 7.836, c 11.996, α 96.5, β 95.5, γ 105.0
Mn 0.340 0.926 0.095
Mn 0.660 0.584 0.068
Te 0.067 0.388 0.334
Te 0.717 0.651 0.545
Te 0.650 0.587 0.836
Te 0.974 0.199 0.846
Te 0.214 0.883 0.849
Te 0.744 0.264 0.116
Te 0.326 0.958 0.362
Te 0.001 0.215 0.616
As 0.812 0.665 0.336
As 0.470 0.938 0.574
F 0.221 0.653 0.096
F 0.829 0.862 0.113
Mn has 5 or 6 Te/F at 2.06–3.19 Å; As has 3 Te at 2.59–2.71 Å; Te–Te contacts of 2.78–2.91 Å.
Volume 26.81 Å³/atom. Energy +17.1 meV/atom.
By those neighbours, the Mn polyhedra share corners and edges with one another and form sheets; the As polyhedra share corners with one another and form chains. All the bonds between cations and anions together form isolated groups and sheets.

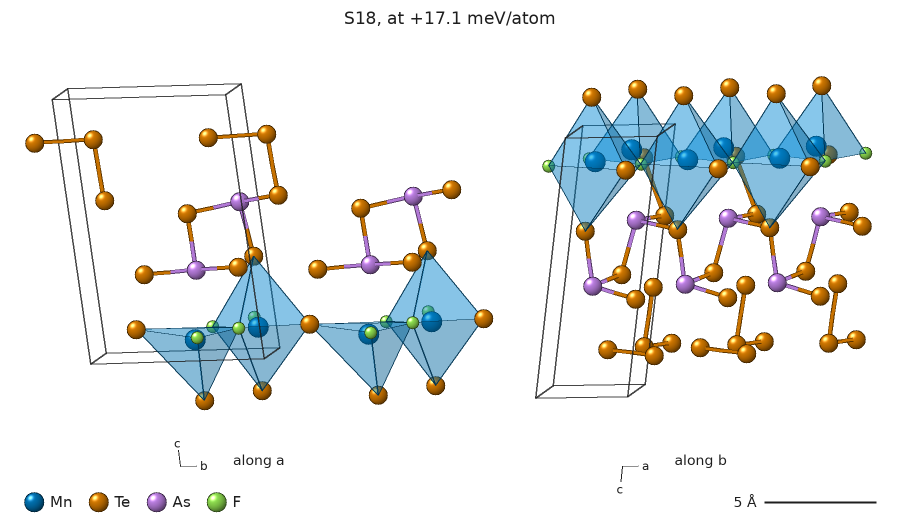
S18, at +17.1 meV/atom, seen along a (left) and along b (right), with its conventional cell outlined. Polyhedra are drawn round Mn.

S19, with 14 atoms in the cell that was calculated:
P1; a 4.169, b 7.820, c 11.921, α 81.4, β 89.9, γ 75.7
Mn 0.577 0.936 0.914
Mn 0.220 0.598 0.896
Te 0.829 0.387 0.658
Te 0.166 0.662 0.440
Te 0.201 0.546 0.142
Te 0.935 0.235 0.149
Te 0.640 0.836 0.152
Te 0.659 0.278 0.878
Te 0.560 0.958 0.630
Te 0.905 0.222 0.385
As 0.315 0.672 0.650
As 0.625 0.947 0.412
F 0.705 0.675 0.880
F 0.120 0.875 0.888
Mn has 5 Te/F at 2.08–2.91 Å; As has 3 Te at 2.59–2.73 Å; Te–Te contacts of 2.78–2.90 Å.
Volume 26.58 Å³/atom. Energy +18.0 meV/atom.
By those neighbours, the Mn polyhedra share corners and edges with one another and form sheets; the As polyhedra share corners with one another and form chains. All the bonds between cations and anions together form isolated groups, chains and sheets.

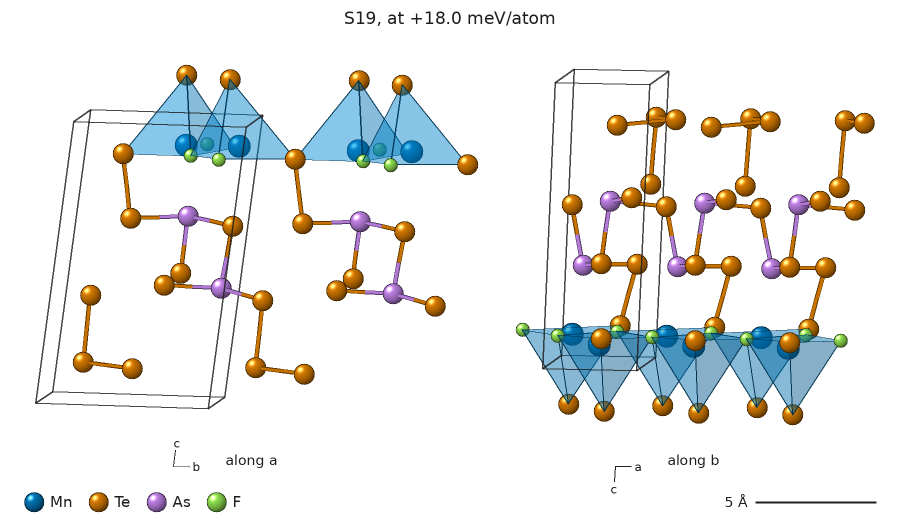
S19, at +18.0 meV/atom, seen along a (left) and along b (right), with its conventional cell outlined. Polyhedra are drawn round Mn.

S20, with 28 atoms in the cell that was calculated:
P21/c; a 10.047, b 4.075, c 19.639, α 90.0, β 115.4, γ 90.0
Mn 4e 0.150 0.688 0.276
Te 4e 0.577 0.776 0.187
Te 4e 0.626 0.737 0.001
Te 4e 0.133 0.757 0.127
Te 4e 0.154 0.724 0.428
As 4e 0.349 0.220 0.166
F 4e 0.086 0.189 0.271
Mn has 6 Te/F at 2.12–3.03 Å; As has 5 Te at 2.67–3.12 Å; Te–Te contacts of 2.85–3.18 Å.
Volume 25.94 Å³/atom. Energy +18.9 meV/atom.
By those neighbours, the Mn polyhedra share corners and edges with one another and form chains; the As polyhedra share edges with one another and form chains. All the bonds between cations and anions together form isolated groups and sheets.

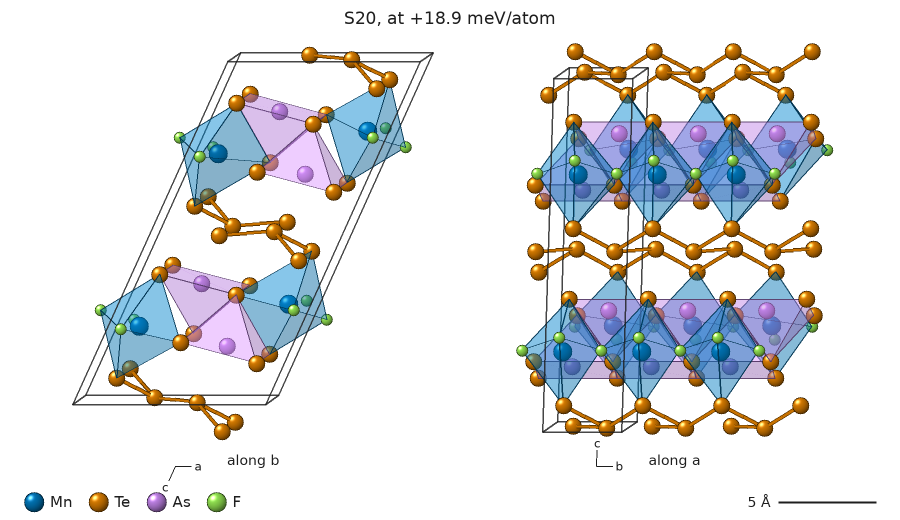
S20, at +18.9 meV/atom, seen along b (left) and along a (right), with its conventional cell outlined. Polyhedra are drawn round Mn and As.

S21, with 42 atoms in the cell that was calculated:
P1; a 4.096, b 13.591, c 20.683, α 72.9, β 89.6, γ 89.1
Mn 0.480 0.686 0.306
Mn 0.985 0.595 0.209
Mn 0.530 0.030 0.664
Mn 0.052 0.928 0.573
Mn 0.511 0.368 0.985
Mn 0.012 0.253 0.902
Te 0.405 0.865 0.452
Te 0.990 0.794 0.116
Te 0.970 0.140 0.255
Te 0.435 0.538 0.433
Te 0.987 0.422 0.372
Te 0.520 0.660 0.622
Te 0.936 0.719 0.440
Te 0.459 0.897 0.225
Te 0.513 0.179 0.741
Te 0.963 0.110 0.459
Te 0.989 0.460 0.589
Te 0.511 0.842 0.768
Te 0.038 0.753 0.699
Te 0.512 0.997 0.967
Te 0.016 0.088 0.841
Te 0.490 0.225 0.542
Te 0.585 0.528 0.051
Te 0.997 0.448 0.790
Te 0.985 0.800 0.917
Te 0.501 0.195 0.102
Te 0.009 0.095 0.044
Te 0.458 0.327 0.305
Te 0.017 0.429 0.156
Te 0.567 0.549 0.862
As 0.952 0.939 0.300
As 0.411 0.123 0.361
As 0.989 0.261 0.618
As 0.551 0.462 0.686
As 0.005 0.603 0.942
As 0.535 0.793 0.023
F 0.979 0.676 0.284
F 0.485 0.597 0.237
F 0.031 0.024 0.640
F 0.547 0.946 0.589
F 0.015 0.355 0.965
F 0.511 0.271 0.917
Mn has 5 or 6 Te/F at 2.09–3.20 Å; As has 3 to 5 Te at 2.57–3.13 Å (uncounted ones from 3.12, among them F); Te–Te contacts of 2.81–3.19 Å.
Volume 26.20 Å³/atom. Energy +19.1 meV/atom.

S22, with 14 atoms in the cell that was calculated:
P1; a 4.189, b 7.787, c 12.028, α 85.6, β 87.4, γ 75.0
Mn 0.425 0.955 0.056
Mn 0.088 0.613 0.048
Te 0.639 0.975 0.316
Te 0.818 0.307 0.593
Te 0.028 0.691 0.812
Te 0.766 0.376 0.815
Te 0.459 0.983 0.824
Te 0.023 0.279 0.115
Te 0.361 0.538 0.326
Te 0.558 0.861 0.534
As 0.116 0.254 0.330
As 0.283 0.578 0.540
F 0.541 0.676 0.066
F 0.946 0.880 0.077
Mn has 5 Te/F at 2.06–2.87 Å; As has 3 Te at 2.62–2.73 Å; Te–Te contacts of 2.73–2.93 Å.
Volume 26.98 Å³/atom. Energy +19.1 meV/atom.

S23, with 28 atoms in the cell that was calculated:
Pm; a 13.361, b 3.999, c 15.717, α 90.0, β 115.1, γ 90.0
Mn 1b 0.557 0.500 0.631
Mn 1b 0.258 0.500 0.266
Mn 1a 0.048 0.000 0.128
Mn 1a 0.771 0.000 0.771
Te 1b 0.701 0.500 0.998
Te 1a 0.522 0.000 0.990
Te 1b 0.341 0.500 0.130
Te 1a 0.532 0.000 0.378
Te 1a 0.180 0.000 0.013
Te 1a 0.845 0.000 0.968
Te 1b 0.412 0.500 0.733
Te 1b 0.658 0.500 0.220
Te 1a 0.217 0.000 0.503
Te 1b 0.046 0.500 0.504
Te 1a 0.854 0.000 0.635
Te 1b 0.010 0.500 0.879
Te 1b 0.693 0.500 0.517
Te 1b 0.357 0.500 0.465
Te 1a 0.914 0.000 0.245
Te 1a 0.216 0.000 0.782
As 1a 0.544 0.000 0.833
As 1a 0.707 0.000 0.342
As 1b 0.049 0.500 0.339
As 1b 0.071 0.500 0.739
F 1b 0.713 0.500 0.755
F 1a 0.596 0.000 0.659
F 1a 0.206 0.000 0.253
F 1b 0.085 0.500 0.160
Mn has 5 or 6 Te/F at 2.07–3.07 Å; As has 3 Te at 2.60–2.69 Å; Te–Te contacts of 2.94–3.09 Å.
Volume 27.15 Å³/atom. Energy +19.3 meV/atom.

S24, with 42 atoms in the cell that was calculated:
P1; a 4.100, b 13.565, c 20.694, α 107.4, β 91.3, γ 90.4
Mn 0.496 0.279 0.325
Mn 0.992 0.409 0.248
Mn 0.509 0.953 0.658
Mn 0.005 0.064 0.571
Mn 0.538 0.624 0.983
Mn 0.038 0.747 0.905
Te 0.482 0.136 0.411
Te 0.892 0.234 0.126
Te 0.976 0.837 0.247
Te 0.518 0.453 0.445
Te 0.044 0.560 0.392
Te 0.489 0.333 0.638
Te 0.001 0.232 0.509
Te 0.455 0.087 0.212
Te 0.514 0.814 0.743
Te 0.978 0.880 0.456
Te 0.993 0.531 0.591
Te 0.505 0.134 0.772
Te 0.008 0.232 0.712
Te 0.561 0.002 0.962
Te 0.017 0.911 0.845
Te 0.491 0.764 0.540
Te 0.848 0.484 0.048
Te 0.010 0.552 0.792
Te 0.346 0.214 0.953
Te 0.544 0.803 0.100
Te 0.026 0.903 0.041
Te 0.511 0.665 0.321
Te 0.215 0.572 0.194
Te 0.422 0.442 0.864
As 0.958 0.038 0.283
As 0.400 0.870 0.359
As 0.002 0.730 0.618
As 0.441 0.540 0.692
As 0.967 0.362 0.926
As 0.416 0.332 0.080
F 0.995 0.295 0.308
F 0.494 0.384 0.266
F 0.006 0.967 0.637
F 0.505 0.050 0.588
F 0.038 0.645 0.964
F 0.537 0.721 0.915
Mn has 6 Te/F at 2.10–3.12 Å; As has 3 to 5 Te at 2.59–3.08 Å (uncounted ones from 3.13, among them F); Te–Te contacts of 2.81–3.18 Å.
Volume 26.15 Å³/atom. Energy +19.6 meV/atom.

S25, with 14 atoms in the cell that was calculated:
P1; a 4.218, b 7.728, c 11.853, α 91.1, β 92.0, γ 105.3
Mn 0.562 0.921 0.949
Mn 0.894 0.576 0.942
Te 0.274 0.937 0.678
Te 0.153 0.284 0.398
Te 0.889 0.604 0.183
Te 0.346 0.287 0.175
Te 0.639 0.910 0.185
Te 0.952 0.244 0.880
Te 0.551 0.508 0.672
Te 0.389 0.857 0.457
As 0.786 0.220 0.665
As 0.646 0.570 0.458
F 0.439 0.644 0.927
F 0.042 0.851 0.931
Mn has 5 Te/F at 2.06–2.87 Å; As has 3 Te at 2.62–2.71 Å; Te–Te contacts of 2.77–2.87 Å.
Volume 26.59 Å³/atom. Energy +19.7 meV/atom.

S26, with 14 atoms in the cell that was calculated:
P1; a 4.179, b 7.835, c 12.004, α 94.9, β 94.2, γ 105.4
Mn 0.657 0.036 0.070
Mn 0.316 0.373 0.046
Te 0.439 0.025 0.324
Te 0.945 0.713 0.592
Te 0.198 0.291 0.814
Te 0.892 0.691 0.821
Te 0.634 0.999 0.829
Te 0.723 0.709 0.119
Te 0.162 0.463 0.333
Te 0.657 0.162 0.542
As 0.685 0.744 0.336
As 0.226 0.437 0.551
F 0.806 0.312 0.074
F 0.205 0.108 0.080
Mn has 5 or 6 Te/F at 2.08–3.25 Å; As has 3 or 4 Te at 2.62–3.15 Å (uncounted ones from 3.18); Te–Te contacts of 2.74–2.89 Å.
Volume 26.83 Å³/atom. Energy +19.7 meV/atom.

S27, with 42 atoms in the cell that was calculated:
P1; a 4.154, b 13.480, c 20.198, α 79.1, β 89.5, γ 89.5
Mn 0.496 0.681 0.325
Mn 0.992 0.547 0.248
Mn 0.463 0.056 0.645
Mn 0.968 0.924 0.566
Mn 0.417 0.352 0.999
Mn 0.920 0.285 0.886
Te 0.605 0.851 0.389
Te 0.052 0.724 0.132
Te 0.905 0.104 0.253
Te 0.439 0.526 0.442
Te 0.966 0.412 0.385
Te 0.479 0.678 0.636
Te 0.035 0.767 0.491
Te 0.616 0.843 0.197
Te 0.502 0.224 0.716
Te 0.917 0.107 0.454
Te 0.918 0.476 0.595
Te 0.481 0.903 0.762
Te 0.004 0.786 0.708
Te 0.384 0.011 0.927
Te 0.975 0.129 0.814
Te 0.490 0.226 0.526
Te 0.490 0.492 0.086
Te 0.909 0.484 0.800
Te 0.138 0.821 0.917
Te 0.382 0.169 0.097
Te 0.918 0.084 0.022
Te 0.441 0.304 0.310
Te 0.955 0.387 0.177
Te 0.476 0.567 0.892
As 0.023 0.911 0.279
As 0.474 0.108 0.355
As 0.936 0.281 0.607
As 0.479 0.485 0.694
As 0.893 0.599 0.986
As 0.716 0.764 0.014
F 0.000 0.665 0.306
F 0.492 0.573 0.259
F 0.967 0.039 0.626
F 0.468 0.946 0.580
F 0.921 0.352 0.974
F 0.421 0.288 0.910
Mn has 5 or 6 Te/F at 2.12–3.28 Å; As has 3 to 5 Te at 2.60–3.15 Å (uncounted ones from 3.18, among them F); As–As contacts of 2.50 Å; Te–Te contacts of 2.81–3.18 Å.
Volume 26.44 Å³/atom. Energy +19.8 meV/atom.

S28, with 28 atoms in the cell that was calculated:
P21/c; a 10.606, b 4.075, c 19.612, α 90.0, β 121.1, γ 90.0
Mn 4e 0.351 0.199 0.701
Te 4e 0.923 0.279 0.898
Te 4e 0.653 0.734 0.648
Te 4e 0.368 0.268 0.061
Te 4e 0.127 0.728 0.812
As 4e 0.150 0.726 0.990
F 4e 0.414 0.699 0.727
Mn has 6 Te/F at 2.12–3.05 Å; As has 5 Te at 2.68–3.11 Å; Te–Te contacts of 2.86–2.90 Å.
Volume 25.91 Å³/atom. Energy +19.9 meV/atom.

S29, with 42 atoms in the cell that was calculated:
P1; a 4.063, b 13.494, c 20.744, α 81.7, β 89.6, γ 89.8
Mn 0.477 0.717 0.317
Mn 0.984 0.571 0.246
Mn 0.428 0.116 0.636
Mn 0.938 0.973 0.563
Mn 0.439 0.346 0.985
Mn 0.942 0.150 0.964
Te 0.463 0.852 0.412
Te 0.964 0.706 0.128
Te 0.461 0.056 0.360
Te 0.472 0.560 0.433
Te 0.982 0.447 0.377
Te 0.459 0.713 0.618
Te 0.959 0.782 0.518
Te 0.470 0.870 0.205
Te 0.619 0.279 0.701
Te 0.945 0.150 0.452
Te 0.969 0.461 0.575
Te 0.434 0.962 0.752
Te 0.931 0.849 0.696
Te 0.442 0.881 0.976
Te 0.973 0.118 0.835
Te 0.446 0.256 0.515
Te 0.478 0.450 0.093
Te 0.007 0.436 0.795
Te 0.962 0.781 0.895
Te 0.471 0.135 0.137
Te 0.954 0.977 0.050
Te 0.471 0.314 0.302
Te 0.008 0.383 0.198
Te 0.415 0.520 0.890
As 0.966 0.945 0.269
As 0.967 0.127 0.222
As 0.399 0.268 0.821
As 0.458 0.468 0.660
As 0.977 0.603 0.962
As 0.410 0.652 0.049
F 0.978 0.692 0.304
F 0.483 0.596 0.259
F 0.933 0.091 0.623
F 0.438 0.997 0.573
F 0.940 0.306 0.983
F 0.442 0.195 0.970
Mn has 5 or 6 Te/F at 2.07–3.07 Å; As has 2 to 4 Te at 2.60–3.08 Å (uncounted ones from 3.11, among them F); As–As contacts of 2.50 Å; Te–Te contacts of 2.81–3.13 Å.
Volume 26.80 Å³/atom. Energy +20.0 meV/atom.

S30, with 14 atoms in the cell that was calculated:
P-1; a 4.041, b 9.827, c 10.074, α 64.6, β 90.0, γ 89.9
Mn 2i 0.250 0.450 0.651
Te 2i 0.250 0.625 0.079
Te 2i 0.250 0.999 0.126
Te 2i 0.250 0.747 0.634
Te 2i 0.250 0.145 0.656
As 2i 0.750 0.668 0.849
F 2i 0.750 0.460 0.584
Mn has 7 Te/F at 2.12–3.21 Å; As has 5 Te at 2.66–2.96 Å; Te–Te contacts of 2.87 Å.
Volume 25.81 Å³/atom. Energy +20.1 meV/atom.

S31, with 28 atoms in the cell that was calculated:
P1; a 4.134, b 9.671, c 18.174, α 95.1, β 90.0, γ 90.0
Mn 0.201 0.727 0.684
Mn 0.701 0.268 0.318
Mn 0.206 0.246 0.170
Mn 0.706 0.751 0.832
Te 0.309 0.333 0.458
Te 0.732 0.967 0.322
Te 0.293 0.433 0.680
Te 0.757 0.049 0.566
Te 0.233 0.029 0.681
Te 0.809 0.662 0.544
Te 0.793 0.562 0.323
Te 0.257 0.946 0.436
Te 0.348 0.801 0.969
Te 0.731 0.436 0.813
Te 0.306 0.951 0.185
Te 0.763 0.602 0.079
Te 0.231 0.560 0.190
Te 0.848 0.196 0.034
Te 0.806 0.046 0.818
Te 0.263 0.394 0.924
As 0.736 0.391 0.570
As 0.236 0.605 0.433
As 0.748 0.885 0.079
As 0.249 0.112 0.924
F 0.703 0.742 0.715
F 0.203 0.254 0.288
F 0.704 0.264 0.201
F 0.204 0.732 0.801
Mn has 6 Te/F at 2.13–3.03 Å; As has 4 or 5 Te at 2.67–3.13 Å (uncounted ones from 3.21); Te–Te contacts of 2.85–3.04 Å.
Volume 25.85 Å³/atom. Energy +20.1 meV/atom.

The lowest state's formation energy from the elements is -0.644 eV per atom. It lies at +72.3 meV/atom against the lowest mixture of the competing phases that were tried. At 0 K in this potential, MnAsTe4F is unstable against decomposition into MnTe, MnF2, Te3As2 and Te. In this potential, at 100, 200, 300, 450, 600, 750 and 900 K MnAsTe4F is unstable, and would split into MnF2, MnTe, Te and Te3As2.
